# Polymorphs under pressure: La2Cr5O18, polymorph S2

DFT here is VASP in r²SCAN+rVV10.

The nominal charges in La2Cr5O18 are La +3, Cr +6 and O -2.

## The polymorphs of La2Cr5O18 under pressure

Pressure favours the denser polymorph, since its free energy rises at a rate equal to its volume. All are counted from S2, which has the lowest free energy at 300 K among those calculated in DFT, though it need not have the lowest static energy. To first order, one that lies ΔF above it and differs in volume by ΔV overtakes it at P = −ΔF/ΔV, where one GPa times one Å³ is 6.2415 meV. The static energy ΔE gives a second estimate, without vibrations or the orderings' entropy.

No new runs are needed for this. A static energy is that of the polymorph's lowest state, as it was relaxed for the ranking in r²SCAN+rVV10, with no spin–orbit coupling, and a volume is the mean over its states by their shares at 300 K. The free energies are those of the polymorphs' ranking, which adds the learned potential's harmonic vibrations and the orderings' entropy to DFT's energies. A relaxation settles a volume only roughly, so a ΔV within a chosen 0.5%, here 0.075 Å³/atom, is taken to leave the crossing unresolved.

| polymorph | volume (Å³/atom) | ΔV (Å³/atom) | ΔF at 300 K (meV/atom) | static ΔE (meV/atom) | crossing at 300 K (GPa) | static crossing (GPa) |
| --- | --- | --- | --- | --- | --- | --- |
| S2 | 15.098 | 0.000 | 0.00 | 0.00 | — | — |
| S3 | 15.238 | +0.140 | +1.94 | +2.65 | none | none |
| S4 | 15.222 | +0.124 | +2.43 | +3.19 | none | none |
| S5 | 15.069 | -0.029 | +3.41 | +4.26 | unresolved | unresolved |
| S7 | 15.475 | +0.377 | +3.70 | +5.42 | none | none |
| S6 | 15.126 | +0.028 | +4.34 | +4.56 | unresolved | unresolved |
| S8 | 14.961 | -0.137 | +4.51 | +5.47 | 5.27 | above 5.7 |
| S10 | 15.049 | -0.049 | +6.95 | +8.05 | unresolved | unresolved |
| S17 | 15.038 | -0.060 | +7.05 | +8.79 | unresolved | unresolved |
| S496 | 13.783 | -1.315 | +34.55 | +32.93 | 4.21 | 4.01 |
| S792 | 17.251 | +2.153 | +38.72 | +40.45 | none | none |

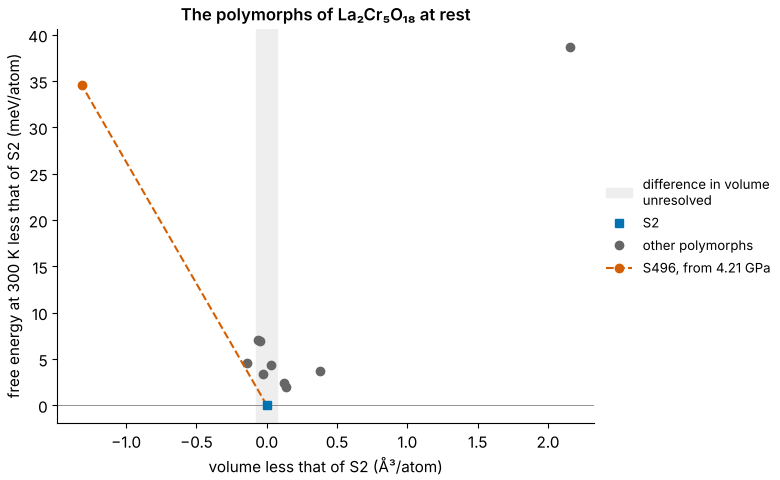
Each polymorph's free energy at 300 K against its static volume, both counted from those of S2. Pressure favours the points to the left. A dashed line leads to each polymorph that takes over, and its steepness is proportional to the pressure at which it does.

First order neglects that two polymorphs may compress differently, so it holds only at a pressure that is small beside the bulk modulus. That of S2 is 28.6 GPa, and the order is followed to a fifth of it, 5.7 GPa. At 300 K, S496 takes over from S2 at 34.55/(1.315 × 6.2415) = 4.21 GPa. Moving their difference in volume by 0.075 either way makes that 3.98 to 4.46 GPa, and each meV per atom of error in their free energies moves it by 0.12 GPa. Allowing for a volume that is up to 0.075 Å³/atom smaller than calculated, S8 might overtake S2 below 4.21 GPa.

warning: A takeover at over about a twelfth of the bulk modulus can be far off in first order, or not happen at all. The less dense polymorph is often the softer, so the difference in volume shrinks under pressure, which no range here covers.

### How far to trust it

The thermal terms are the learned potential's and harmonic, which is poor for a polymorph with soft modes, and nothing here measures their error. The volumes are static ones at rest, so thermal expansion is left out. Only polymorphs that were calculated in DFT are compared, so a denser one that is high at rest would be missed, and so would decomposition into other compounds.
